# Thermoelectric transport: Si4SnPbO12, polymorph F2

The bands are VASP's, in r²SCAN, with a Hubbard U where the polymorph has one.

The nominal charges in Si4SnPbO12 are Si +4, Sn +4, Pb +4 and O -2.

## Thermoelectric transport in Si4SnPbO12 (F2)

The values are those of one ordering, F2-1, which stands for 93% of the polymorph at 300 K. The other orderings are left out, and so is the scattering by disorder. The bands, and any rates of scattering, are those of the calculation of the carriers.

### From the bands alone

The Seebeck coefficient S is the mean entropy that a carrier takes with it, over its charge. It depends on how the time between collisions changes with energy, and not on its size, so with few carriers, all of one kind, the bands nearly settle it. Rigid bands are filled to each doping. Two simple models show how much it hangs on the scattering: one time for all carriers, and a rate in proportion to the density of states, as sound waves give. σ/τ is the conductivity for each second of that one time. A mean S is tr(σS)/tr σ, in which each direction counts by its conductivity, so off-diagonal terms can put it outside the three entries shown. The second model's rate can turn the sign of S, which is that model's doing and no prediction. Where heat excites about as many carriers as the doping gives, electrons and holes cancel in S, which then hangs on the gap and on the ratio of their times.

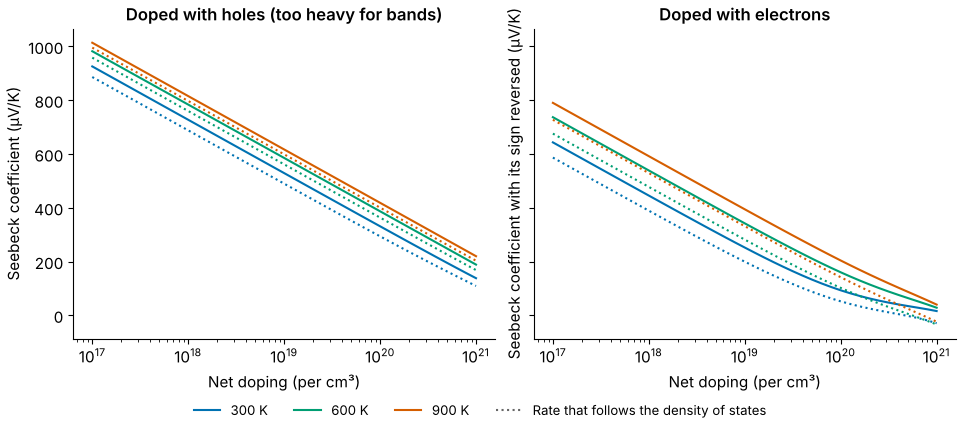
The Seebeck coefficient of Si4SnPbO12 (F2) from its bands alone, for grains side by side. Solid lines give every carrier the same time between collisions, and dotted ones a rate of scattering in proportion to the density of states. Where the carriers are too heavy for bands, the values are only formal.

With holes, which are too heavy for band transport, so that these are formal values, BoltzTraP2's sums give the following, with S in μV/K:

| T (K) | Net doping per cm³ | Fermi level into the band (eV) | S xx | S yy | S zz | Mean S | Mean S in the second model | σ/τ (S/(m s)) |
| --- | --- | --- | --- | --- | --- | --- | --- | --- |
| 300 | 10¹⁷ | −0.222 | +903 | +903 | +923 | +926 | +886 | 5.38×10¹⁴ |
| 300 | 3×10¹⁷ | −0.193 | +808 | +808 | +828 | +831 | +792 | 1.61×10¹⁵ |
| 300 | 10¹⁸ | −0.162 | +704 | +704 | +725 | +728 | +688 | 5.38×10¹⁵ |
| 300 | 3×10¹⁸ | −0.134 | +609 | +610 | +630 | +633 | +593 | 1.61×10¹⁶ |
| 300 | 10¹⁹ | −0.103 | +506 | +506 | +526 | +529 | +490 | 5.37×10¹⁶ |
| 300 | 3×10¹⁹ | −0.074 | +411 | +411 | +432 | +435 | +396 | 1.61×10¹⁷ |
| 300 | 10²⁰ | −0.042 | +308 | +308 | +329 | +331 | +294 | 5.31×10¹⁷ |
| 300 | 3×10²⁰ | −0.010 | +214 | +215 | +236 | +238 | +204 | 1.55×10¹⁸ |
| 300 | 10²¹ | +0.032 | +114 | +116 | +138 | +138 | +109 | 4.69×10¹⁸ |
| 600 | 10¹⁷ | −0.498 | +970 | +973 | +986 | +982 | +959 | 3.69×10¹⁴ |
| 600 | 3×10¹⁷ | −0.441 | +875 | +879 | +892 | +888 | +864 | 1.11×10¹⁵ |
| 600 | 10¹⁸ | −0.379 | +772 | +775 | +788 | +784 | +760 | 3.69×10¹⁵ |
| 600 | 3×10¹⁸ | −0.322 | +677 | +680 | +693 | +689 | +665 | 1.11×10¹⁶ |
| 600 | 10¹⁹ | −0.260 | +573 | +576 | +590 | +586 | +562 | 3.68×10¹⁶ |
| 600 | 3×10¹⁹ | −0.203 | +479 | +482 | +495 | +491 | +467 | 1.10×10¹⁷ |
| 600 | 10²⁰ | −0.140 | +375 | +378 | +391 | +387 | +364 | 3.65×10¹⁷ |
| 600 | 3×10²⁰ | −0.080 | +281 | +285 | +297 | +292 | +270 | 1.07×10¹⁸ |
| 600 | 10²¹ | −0.010 | +180 | +185 | +196 | +189 | +168 | 3.31×10¹⁸ |
| 900 | 10¹⁷ | −0.791 | +1019 | +1021 | +1033 | +1014 | +996 | 2.74×10¹⁴ |
| 900 | 3×10¹⁷ | −0.706 | +925 | +926 | +938 | +919 | +901 | 8.21×10¹⁴ |
| 900 | 10¹⁸ | −0.612 | +821 | +823 | +834 | +816 | +797 | 2.74×10¹⁵ |
| 900 | 3×10¹⁸ | −0.527 | +726 | +728 | +740 | +721 | +703 | 8.21×10¹⁵ |
| 900 | 10¹⁹ | −0.434 | +622 | +624 | +636 | +617 | +599 | 2.74×10¹⁶ |
| 900 | 3×10¹⁹ | −0.348 | +528 | +530 | +541 | +522 | +504 | 8.19×10¹⁶ |
| 900 | 10²⁰ | −0.254 | +424 | +426 | +438 | +419 | +401 | 2.71×10¹⁷ |
| 900 | 3×10²⁰ | −0.167 | +331 | +332 | +344 | +324 | +306 | 8.01×10¹⁷ |
| 900 | 10²¹ | −0.066 | +230 | +231 | +243 | +220 | +203 | 2.52×10¹⁸ |

With four different tenths of the k-points left out of the fit, the mean S at 300 K and 10¹⁹ holes per cm³ is +527.7, +527.0, +527.9 and +527.8.

With electrons, BoltzTraP2's sums give the following, with S in μV/K:

| T (K) | Net doping per cm³ | Fermi level into the band (eV) | S xx | S yy | S zz | Mean S | Mean S in the second model | σ/τ (S/(m s)) |
| --- | --- | --- | --- | --- | --- | --- | --- | --- |
| 300 | 10¹⁷ | −0.129 | −644 | −642 | −644 | −643 | −587 | 3.83×10¹⁵ |
| 300 | 3×10¹⁷ | −0.101 | −550 | −548 | −549 | −549 | −492 | 1.15×10¹⁶ |
| 300 | 10¹⁸ | −0.069 | −446 | −444 | −446 | −446 | −389 | 3.83×10¹⁶ |
| 300 | 3×10¹⁸ | −0.040 | −353 | −351 | −352 | −352 | −297 | 1.14×10¹⁷ |
| 300 | 10¹⁹ | −0.004 | −253 | −251 | −252 | −252 | −200 | 3.78×10¹⁷ |
| 300 | 3×10¹⁹ | +0.035 | −169 | −167 | −168 | −168 | −120 | 1.10×10¹⁸ |
| 300 | 10²⁰ | +0.099 | −94 | −92 | −93 | −93 | −52 | 3.40×10¹⁸ |
| 300 | 3×10²⁰ | +0.197 | −52 | −46 | −48 | −49 | −13 | 8.47×10¹⁸ |
| 300 | 10²¹ | +0.357 | −30 | −4 | −7 | −16 | +29 | 1.72×10¹⁹ |
| 600 | 10¹⁷ | −0.318 | −741 | −733 | −736 | −737 | −676 | 3.32×10¹⁵ |
| 600 | 3×10¹⁷ | −0.261 | −646 | −639 | −642 | −642 | −581 | 9.97×10¹⁵ |
| 600 | 10¹⁸ | −0.198 | −543 | −535 | −538 | −539 | −478 | 3.32×10¹⁶ |
| 600 | 3×10¹⁸ | −0.141 | −449 | −441 | −444 | −445 | −384 | 9.94×10¹⁶ |
| 600 | 10¹⁹ | −0.076 | −346 | −338 | −341 | −342 | −282 | 3.29×10¹⁷ |
| 600 | 3×10¹⁹ | −0.012 | −256 | −247 | −251 | −252 | −192 | 9.67×10¹⁷ |
| 600 | 10²⁰ | +0.072 | −166 | −155 | −159 | −160 | −102 | 3.01×10¹⁸ |
| 600 | 3×10²⁰ | +0.177 | −101 | −83 | −88 | −91 | −34 | 7.60×10¹⁸ |
| 600 | 10²¹ | +0.337 | −50 | −10 | −15 | −28 | +34 | 1.52×10¹⁹ |
| 900 | 10¹⁷ | −0.534 | −800 | −783 | −787 | −790 | −727 | 2.73×10¹⁵ |
| 900 | 3×10¹⁷ | −0.449 | −705 | −688 | −692 | −696 | −633 | 8.18×10¹⁵ |
| 900 | 10¹⁸ | −0.356 | −602 | −584 | −588 | −592 | −529 | 2.72×10¹⁶ |
| 900 | 3×10¹⁸ | −0.270 | −507 | −490 | −494 | −498 | −435 | 8.16×10¹⁶ |
| 900 | 10¹⁹ | −0.175 | −404 | −387 | −391 | −395 | −332 | 2.70×10¹⁷ |
| 900 | 3×10¹⁹ | −0.085 | −312 | −294 | −298 | −302 | −239 | 7.96×10¹⁷ |
| 900 | 10²⁰ | +0.022 | −216 | −195 | −199 | −204 | −142 | 2.49×10¹⁸ |
| 900 | 3×10²⁰ | +0.142 | −137 | −111 | −116 | −123 | −60 | 6.34×10¹⁸ |
| 900 | 10²¹ | +0.312 | −62 | −21 | −26 | −40 | +24 | 1.30×10¹⁹ |

With four different tenths of the k-points left out of the fit, the mean S at 300 K and 10¹⁹ electrons per cm³ is −252.2, −252.5, −251.9 and −252.8.

### Limits

The error bar on a Seebeck coefficient from the bands alone is its largest change when a tenth of the k-points is left out of the fit. That covers the sampling alone, and not the functional or the model. No power factor is given for holes. The holes' conductivity mass is over 3 electron masses, so they would go only about an atomic spacing between collisions, and band transport doesn't describe them. No power factor is given for electrons. It would need the static permittivity and the elastic constants of this cell from DFT. The holes are so heavy that they may hop, and the Seebeck coefficient of a band then doesn't apply. The bands are taken as rigid, and as they are at 0 K. Whether the crystal can be doped so far, or survives these temperatures, isn't decided here.
